# Thermoelectric transport: TiSi3PbSe9, polymorph F2

The bands are VASP's, in r²SCAN, with a Hubbard U where the polymorph has one.

The nominal charges in TiSi3PbSe9 are Ti +4, Si +4, Pb +2 and Se -2.

## Thermoelectric transport in TiSi3PbSe9 (F2)

The values are those of state F2-1, which stands for the polymorph. The bands, and any rates of scattering, are those of the calculation of the carriers.

### From the bands alone

The Seebeck coefficient S is the mean entropy that a carrier takes with it, over its charge. It depends on how the time between collisions changes with energy, and not on its size, so with few carriers, all of one kind, the bands nearly settle it. Rigid bands are filled to each doping. Two simple models show how much it hangs on the scattering: one time for all carriers, and a rate in proportion to the density of states, as sound waves give. σ/τ is the conductivity for each second of that one time. A mean S is tr(σS)/tr σ, in which each direction counts by its conductivity, so off-diagonal terms can put it outside the three entries shown. The second model's rate can turn the sign of S, which is that model's doing and no prediction. Where heat excites about as many carriers as the doping gives, electrons and holes cancel in S, which then hangs on the gap and on the ratio of their times.

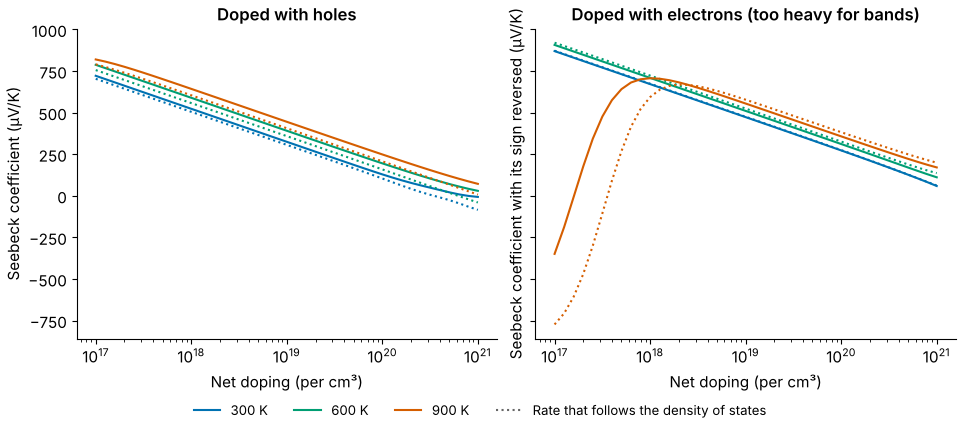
The Seebeck coefficient of TiSi3PbSe9 (F2) from its bands alone, for grains side by side. Solid lines give every carrier the same time between collisions, and dotted ones a rate of scattering in proportion to the density of states. Where the carriers are too heavy for bands, the values are only formal.

With holes, BoltzTraP2's sums give the following, with S in μV/K:

| T (K) | Net doping per cm³ | Fermi level into the band (eV) | S xx | S yy | S zz | Mean S | Mean S in the second model | σ/τ (S/(m s)) |
| --- | --- | --- | --- | --- | --- | --- | --- | --- |
| 300 | 10¹⁷ | −0.168 | +725 | +699 | +732 | +722 | +703 | 2.55×10¹⁵ |
| 300 | 3×10¹⁷ | −0.139 | +630 | +605 | +638 | +627 | +609 | 7.65×10¹⁵ |
| 300 | 10¹⁸ | −0.108 | +526 | +501 | +534 | +523 | +505 | 2.55×10¹⁶ |
| 300 | 3×10¹⁸ | −0.079 | +432 | +406 | +440 | +429 | +410 | 7.64×10¹⁶ |
| 300 | 10¹⁹ | −0.047 | +328 | +302 | +339 | +325 | +306 | 2.53×10¹⁷ |
| 300 | 3×10¹⁹ | −0.015 | +233 | +206 | +251 | +230 | +211 | 7.45×10¹⁷ |
| 300 | 10²⁰ | +0.030 | +131 | +103 | +179 | +129 | +104 | 2.30×10¹⁸ |
| 300 | 3×10²⁰ | +0.094 | +53 | +26 | +173 | +52 | +10 | 5.17×10¹⁸ |
| 300 | 10²¹ | +0.186 | −18 | +24 | +138 | −7 | −84 | 6.49×10¹⁸ |
| 600 | 10¹⁷ | −0.387 | +787 | +771 | +936 | +788 | +756 | 1.63×10¹⁵ |
| 600 | 3×10¹⁷ | −0.330 | +692 | +676 | +841 | +693 | +661 | 4.88×10¹⁵ |
| 600 | 10¹⁸ | −0.268 | +589 | +573 | +737 | +589 | +558 | 1.62×10¹⁶ |
| 600 | 3×10¹⁸ | −0.211 | +494 | +478 | +643 | +495 | +463 | 4.86×10¹⁶ |
| 600 | 10¹⁹ | −0.148 | +390 | +375 | +540 | +391 | +359 | 1.61×10¹⁷ |
| 600 | 3×10¹⁹ | −0.089 | +296 | +281 | +449 | +297 | +264 | 4.70×10¹⁷ |
| 600 | 10²⁰ | −0.019 | +194 | +181 | +354 | +195 | +159 | 1.44×10¹⁸ |
| 600 | 3×10²⁰ | +0.054 | +104 | +102 | +274 | +108 | +63 | 3.38×10¹⁸ |
| 600 | 10²¹ | +0.153 | +16 | +66 | +176 | +30 | −40 | 5.58×10¹⁸ |
| 900 | 10¹⁷ | −0.633 | +817 | +792 | +976 | +820 | +790 | 1.04×10¹⁵ |
| 900 | 3×10¹⁷ | −0.556 | +739 | +746 | +895 | +744 | +707 | 2.80×10¹⁵ |
| 900 | 10¹⁸ | −0.464 | +637 | +649 | +793 | +643 | +605 | 9.21×10¹⁵ |
| 900 | 3×10¹⁸ | −0.378 | +543 | +555 | +699 | +549 | +510 | 2.75×10¹⁶ |
| 900 | 10¹⁹ | −0.285 | +439 | +452 | +595 | +445 | +406 | 9.12×10¹⁶ |
| 900 | 3×10¹⁹ | −0.198 | +345 | +359 | +501 | +351 | +311 | 2.69×10¹⁷ |
| 900 | 10²⁰ | −0.101 | +242 | +259 | +398 | +249 | +207 | 8.41×10¹⁷ |
| 900 | 3×10²⁰ | −0.007 | +150 | +179 | +305 | +159 | +112 | 2.13×10¹⁸ |
| 900 | 10²¹ | +0.112 | +56 | +122 | +200 | +72 | +7 | 4.34×10¹⁸ |

With four different tenths of the k-points left out of the fit, the mean S at 300 K and 10¹⁹ holes per cm³ is +324.7, +324.5, +324.6 and +324.5.

With electrons, which are too heavy for band transport, so that these are formal values, BoltzTraP2's sums give the following, with S in μV/K:

| T (K) | Net doping per cm³ | Fermi level into the band (eV) | S xx | S yy | S zz | Mean S | Mean S in the second model | σ/τ (S/(m s)) |
| --- | --- | --- | --- | --- | --- | --- | --- | --- |
| 300 | 10¹⁷ | −0.229 | −867 | −878 | −855 | −870 | −872 | 9.57×10¹³ |
| 300 | 3×10¹⁷ | −0.200 | −772 | −784 | −761 | −775 | −778 | 2.87×10¹⁴ |
| 300 | 10¹⁸ | −0.169 | −668 | −680 | −657 | −672 | −674 | 9.57×10¹⁴ |
| 300 | 3×10¹⁸ | −0.141 | −573 | −585 | −562 | −577 | −579 | 2.87×10¹⁵ |
| 300 | 10¹⁹ | −0.109 | −469 | −481 | −459 | −473 | −475 | 9.54×10¹⁵ |
| 300 | 3×10¹⁹ | −0.080 | −374 | −387 | −364 | −378 | −380 | 2.84×10¹⁶ |
| 300 | 10²⁰ | −0.048 | −269 | −282 | −262 | −273 | −275 | 9.28×10¹⁶ |
| 300 | 3×10²⁰ | −0.015 | −169 | −186 | −170 | −174 | −176 | 2.60×10¹⁷ |
| 300 | 10²¹ | +0.034 | −52 | −72 | −71 | −59 | −62 | 6.50×10¹⁷ |
| 600 | 10¹⁷ | −0.485 | −908 | −906 | −926 | −907 | −920 | 6.21×10¹³ |
| 600 | 3×10¹⁷ | −0.428 | −814 | −811 | −832 | −813 | −827 | 1.86×10¹⁴ |
| 600 | 10¹⁸ | −0.366 | −710 | −707 | −728 | −709 | −723 | 6.21×10¹⁴ |
| 600 | 3×10¹⁸ | −0.309 | −615 | −612 | −633 | −614 | −628 | 1.86×10¹⁵ |
| 600 | 10¹⁹ | −0.247 | −511 | −509 | −530 | −510 | −524 | 6.19×10¹⁵ |
| 600 | 3×10¹⁹ | −0.190 | −417 | −414 | −435 | −416 | −430 | 1.85×10¹⁶ |
| 600 | 10²⁰ | −0.125 | −313 | −309 | −332 | −311 | −326 | 6.05×10¹⁶ |
| 600 | 3×10²⁰ | −0.063 | −217 | −211 | −240 | −215 | −232 | 1.72×10¹⁷ |
| 600 | 10²¹ | +0.020 | −118 | −98 | −147 | −111 | −137 | 4.63×10¹⁷ |
| 900 | 10¹⁷ | −0.741 | +466 | −284 | +778 | +349 | +773 | 1.70×10¹⁴ |
| 900 | 3×10¹⁷ | −0.663 | −354 | −717 | −72 | −449 | +151 | 1.99×10¹⁴ |
| 900 | 10¹⁸ | −0.571 | −700 | −724 | −655 | −707 | −594 | 5.31×10¹⁴ |
| 900 | 3×10¹⁸ | −0.486 | −661 | −640 | −660 | −654 | −661 | 1.56×10¹⁵ |
| 900 | 10¹⁹ | −0.392 | −563 | −538 | −568 | −555 | −578 | 5.17×10¹⁵ |
| 900 | 3×10¹⁹ | −0.306 | −470 | −443 | −474 | −461 | −485 | 1.55×10¹⁶ |
| 900 | 10²⁰ | −0.211 | −367 | −339 | −371 | −357 | −382 | 5.09×10¹⁶ |
| 900 | 3×10²⁰ | −0.119 | −275 | −244 | −277 | −264 | −291 | 1.48×10¹⁷ |
| 900 | 10²¹ | −0.001 | −184 | −142 | −177 | −171 | −199 | 4.45×10¹⁷ |

With four different tenths of the k-points left out of the fit, the mean S at 300 K and 10¹⁹ electrons per cm³ is −472.4, −472.9, −473.0 and −473.0.

### With calculated scattering

The power factor S²σ needs the time between collisions, which the calculation of the mobility gave state by state. The figure of merit is zT = S²σT/(κₑ + κₗ), where κₑ is the heat that the carriers conduct and κₗ the lattice's. The means are for grains side by side, which is the most that a polycrystal can conduct. In their Seebeck coefficient each direction counts by its conductivity, whereas AMSET's printout, shown with the mobility, has the plain mean. By convention here, the highest power factor is sought only where the Seebeck coefficient is at least 100 μV/K in size, and the highest zT at any doping. L = κₑ/σT is the Lorenz number, which tends to π²k²/3e² in a metal. The lattice's conductivity is the polymorph's mean from its phonons in the learned potential, with that calculation's limits, which grow when it is hot: 0.53 W/(m K) at 300 K, 0.39 W/(m K) at 600 K and 0.36 W/(m K) at 900 K.

With holes at 300 K, the tensors that AMSET returned give:

| Holes per cm³ | σ (S/cm) | S (μV/K) | S²σ (μW/(cm K²)) | κₑ (W/(m K)) | L (10⁻⁸ V²/K²) | zT |
| --- | --- | --- | --- | --- | --- | --- |
| 3×10¹⁷ | 0.406 | +610 | 0.151 | 1.37×10⁻⁴ | 1.12 | 0.0086 |
| 10¹⁸ | 1.33 | +507 | 0.343 | 4.51×10⁻⁴ | 1.13 | 0.019 |
| 3×10¹⁸ | 3.89 | +413 | 0.664 | 0.00133 | 1.14 | 0.038 |
| 10¹⁹ | 12.3 | +310 | 1.19 | 0.00430 | 1.16 | 0.067 |
| 3×10¹⁹ | 34.1 | +217 | 1.61 | 0.0126 | 1.23 | 0.089 |
| 10²⁰ | 93.5 | +118 | 1.31 | 0.0401 | 1.43 | 0.069 |
| 3×10²⁰ | 178 | +48 | 0.415 | 0.0867 | 1.62 | 0.020 |
| 10²¹ | 211 | −15 | 0.0470 | 0.120 | 1.90 | 0.0022 |

The power factor peaks, between those rows, at 1.63 μW/(cm K²), with 4.2×10¹⁹ holes per cm³ and S = +189 μV/K. The coarser mesh gives 1.69. The figure of merit peaks, between those rows, at 0.0898, with 3.9×10¹⁹ holes per cm³ and S = +195 μV/K. The coarser mesh gives 0.0930. The best row has zT = 1.61×10⁻⁴ W/(m K²) × 300 K / (0.0126 + 0.529) W/(m K) = 0.089.

With holes at 600 K, the tensors that AMSET returned give:

| Holes per cm³ | σ (S/cm) | S (μV/K) | S²σ (μW/(cm K²)) | κₑ (W/(m K)) | L (10⁻⁸ V²/K²) | zT |
| --- | --- | --- | --- | --- | --- | --- |
| 3×10¹⁷ | 0.115 | +683 | 0.0536 | 5.54×10⁻⁵ | 0.80 | 0.0082 |
| 10¹⁸ | 0.379 | +579 | 0.127 | 1.82×10⁻⁴ | 0.80 | 0.019 |
| 3×10¹⁸ | 1.12 | +485 | 0.263 | 5.33×10⁻⁴ | 0.79 | 0.040 |
| 10¹⁹ | 3.59 | +381 | 0.522 | 0.00171 | 0.80 | 0.079 |
| 3×10¹⁹ | 10.1 | +287 | 0.834 | 0.00490 | 0.81 | 0.13 |
| 10²⁰ | 29.0 | +187 | 1.01 | 0.0149 | 0.86 | 0.15 |
| 3×10²⁰ | 63.5 | +100 | 0.630 | 0.0368 | 0.97 | 0.088 |
| 10²¹ | 97.1 | +21 | 0.0419 | 0.0751 | 1.29 | 0.0054 |

The power factor peaks, between those rows, at 1.02 μW/(cm K²), with 8.2×10¹⁹ holes per cm³ and S = +203 μV/K. The coarser mesh gives 1.12. The figure of merit peaks, between those rows, at 0.150, with 8.2×10¹⁹ holes per cm³ and S = +203 μV/K. The coarser mesh gives 0.164. The best row has zT = 1.01×10⁻⁴ W/(m K²) × 600 K / (0.0149 + 0.395) W/(m K) = 0.15.

With holes at 900 K, the tensors that AMSET returned give:

| Holes per cm³ | σ (S/cm) | S (μV/K) | S²σ (μW/(cm K²)) | κₑ (W/(m K)) | L (10⁻⁸ V²/K²) | zT |
| --- | --- | --- | --- | --- | --- | --- |
| 3×10¹⁷ | 0.0410 | +739 | 0.0224 | 3.23×10⁻⁵ | 0.88 | 0.0057 |
| 10¹⁸ | 0.134 | +637 | 0.0543 | 8.54×10⁻⁵ | 0.71 | 0.014 |
| 3×10¹⁸ | 0.396 | +542 | 0.116 | 2.44×10⁻⁴ | 0.69 | 0.029 |
| 10¹⁹ | 1.28 | +438 | 0.245 | 7.81×10⁻⁴ | 0.68 | 0.062 |
| 3×10¹⁹ | 3.65 | +344 | 0.431 | 0.00224 | 0.68 | 0.11 |
| 10²⁰ | 10.9 | +242 | 0.640 | 0.00703 | 0.71 | 0.16 |
| 3×10²⁰ | 26.6 | +152 | 0.617 | 0.0192 | 0.80 | 0.15 |
| 10²¹ | 51.9 | +65 | 0.221 | 0.0512 | 1.10 | 0.049 |

The power factor peaks, between those rows, at 0.674 μW/(cm K²), with 1.7×10²⁰ holes per cm³ and S = +197 μV/K. The coarser mesh gives 0.733. The figure of merit peaks, between those rows, at 0.166, with 1.6×10²⁰ holes per cm³ and S = +202 μV/K. The coarser mesh gives 0.179. The best row has zT = 6.40×10⁻⁵ W/(m K²) × 900 K / (0.00703 + 0.355) W/(m K) = 0.16.

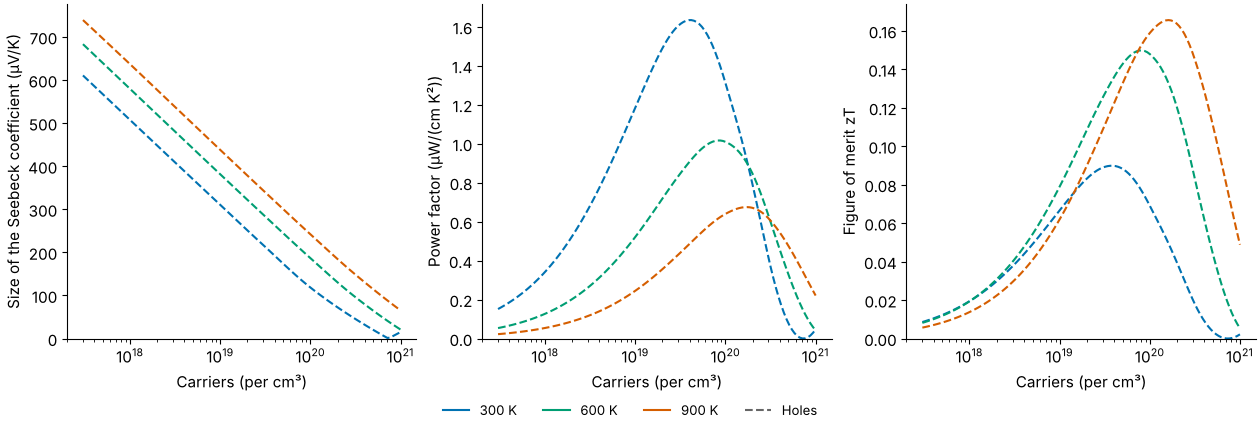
The Seebeck coefficient, power factor and figure of merit of TiSi3PbSe9 (F2) against doping, for grains side by side, with calculated scattering rates. Each curve ends at 10²¹ per cm³, or sooner where the Fermi level lies too deep in the band for these sums. The free path is too short for the Boltzmann equation for holes at 600 and 900 K.

### Limits

The error bar on a Seebeck coefficient from the bands alone is its largest change when a tenth of the k-points is left out of the fit. An error bar on a value with calculated scattering is its change on a coarser mesh. That covers the sampling alone, and not the functional or the model. The holes' coupling to polar phonons is α = 1.6, and AMSET's rates are only of the first order in it, so their mobility from the Boltzmann equation is rough. AMSET's mesh is too coarse along the holes' light axis, where the band rises by about kT or more from one point to the next. So their mobilities, and the conductivities, power factors and zT that rest on them, may be off by much more than their error bars. A later run of AMSET, on a mesh fitted to the carriers' masses, replaces them wherever it has values. It's printed at the end of the report's first output on this polymorph's mobility. The figures show the first mesh. Along [0 1 0] and [0 0 1] the holes' mass is over 3, so their motion that way would be by hopping, and band transport's values along it aren't to be believed. At 600 and 900 K the holes' free path is no more than an atomic spacing, so the Boltzmann equation fails there, with all that rests on it. Spin–orbit coupling is left out of F2-1, though heavy elements make up much of a band edge in the run that relaxed the cell, so that side's mass is uncertain. No power factor is given for electrons. The electrons' conductivity mass is over 3 electron masses, so they would go only about an atomic spacing between collisions, and band transport doesn't describe them. The electrons are so heavy that they may hop, and the Seebeck coefficient of a band then doesn't apply. The error bar on zT also has that of the lattice's conductivity, 40% at 300 K and taken as the same share when hot, added in quadrature. A power factor is only as good as the mobility, whose limits it shares, and so is zT. The bands are taken as rigid, and as they are at 0 K. Whether the crystal can be doped so far, or survives these temperatures, isn't decided here.

## Warnings and later runs

These are from the report's output for this calculation, and apply here too.

A later run of AMSET, on a mesh fitted to the carriers' masses, replaces these mobilities, power factors and zT wherever it has values. It's printed at the end of the first output on this polymorph's mobility. The figures show the first mesh.
